# Raman spectrum: SrLi2ThO4, polymorph F1

The nominal charges in SrLi2ThO4 are Sr +2, Li +1, Th +4 and O -2.

The state of this polymorph that was run is F1-1.

## The Raman tensors

A vibration scatters light if it changes the polarisability. The modes are from r²SCAN+rVV10. Third-order perturbation theory in r²SCAN, in our DFT code, gives how a shift of each atom changes the cell's polarisability. It bounds its own error by the change between its k-meshes and by a sum rule.

It returned these slopes of the polarisability in Å², for a shift of each atom along each axis, and 0.117 Å² as the bound on any one's error. They were then made to sum to zero over the atoms, and averaged over the symmetry.

| Atom | Shift | xx | yy | zz | yz | xz | xy |
| --- | --- | --- | --- | --- | --- | --- | --- |
| Li1 | x | 0.3071 | 0.5505 | 0.3853 | -0.2781 | 0.3077 | 0.5505 |
| Li1 | y | 0.3795 | 0.7905 | 0.2073 | -0.1599 | 0.0180 | 0.1228 |
| Li1 | z | 0.6748 | 0.3027 | 0.3526 | 0.0743 | -0.3484 | -0.1652 |
| Li2 | x | -0.3071 | -0.5505 | -0.3853 | 0.2781 | -0.3077 | -0.5505 |
| Li2 | y | -0.3795 | -0.7905 | -0.2073 | 0.1599 | -0.0180 | -0.1228 |
| Li2 | z | -0.6748 | -0.3027 | -0.3526 | -0.0743 | 0.3484 | 0.1652 |
| Li3 | x | 0.7433 | -0.6646 | 0.1035 | -0.1466 | -0.3609 | 0.0139 |
| Li3 | y | -0.5646 | -1.6804 | -0.6287 | -0.1764 | -0.0390 | 0.1368 |
| Li3 | z | -0.4493 | -0.5256 | 0.1005 | -0.0507 | -0.1962 | 0.1516 |
| Li4 | x | -0.7433 | 0.6646 | -0.1035 | 0.1466 | 0.3609 | -0.0139 |
| Li4 | y | 0.5646 | 1.6804 | 0.6287 | 0.1764 | 0.0390 | -0.1368 |
| Li4 | z | 0.4493 | 0.5256 | -0.1005 | 0.0507 | 0.1962 | -0.1516 |
| O1 | x | -0.8016 | 0.6366 | -1.5243 | -1.4301 | 0.6672 | 0.2051 |
| O1 | y | 0.1338 | -0.2927 | -0.8130 | -1.6619 | -1.2680 | 0.7727 |
| O1 | z | 1.5172 | -0.9338 | 1.2448 | -1.0588 | -0.1653 | -1.7909 |
| O2 | x | -0.0082 | 0.2254 | 1.5918 | -1.6876 | 0.9110 | 0.6675 |
| O2 | y | 1.4191 | 0.4673 | -0.2170 | -0.3901 | -1.8332 | -0.4748 |
| O2 | z | -0.8181 | -1.0490 | -1.2371 | -0.5517 | 0.1779 | -1.8808 |
| O3 | x | -2.5445 | -0.4833 | -0.2988 | -0.3805 | -0.6810 | -0.2280 |
| O3 | y | -0.4914 | 0.2375 | -0.6162 | -0.7211 | -0.1756 | 0.4686 |
| O3 | z | -1.7728 | -2.0117 | 0.7216 | 0.0356 | 0.0062 | -0.1400 |
| O4 | x | 1.1884 | -2.5432 | 0.0840 | -0.5268 | -1.1180 | 0.2642 |
| O4 | y | 1.6984 | -0.9946 | 0.8727 | 0.2244 | -0.9165 | -1.5857 |
| O4 | z | -0.6609 | 0.6884 | 0.6830 | 0.6601 | 0.0367 | -0.5584 |
| O5 | x | -1.1884 | 2.5432 | -0.0840 | 0.5268 | 1.1180 | -0.2642 |
| O5 | y | -1.6984 | 0.9946 | -0.8727 | -0.2244 | 0.9165 | 1.5857 |
| O5 | z | 0.6609 | -0.6884 | -0.6830 | -0.6601 | -0.0367 | 0.5584 |
| O6 | x | 2.5445 | 0.4833 | 0.2988 | 0.3805 | 0.6810 | 0.2280 |
| O6 | y | 0.4914 | -0.2375 | 0.6162 | 0.7211 | 0.1756 | -0.4686 |
| O6 | z | 1.7728 | 2.0117 | -0.7216 | -0.0356 | -0.0062 | 0.1400 |
| O7 | x | 0.0082 | -0.2254 | -1.5918 | 1.6876 | -0.9110 | -0.6675 |
| O7 | y | -1.4191 | -0.4673 | 0.2170 | 0.3901 | 1.8332 | 0.4748 |
| O7 | z | 0.8181 | 1.0490 | 1.2371 | 0.5517 | -0.1779 | 1.8808 |
| O8 | x | 0.8016 | -0.6366 | 1.5243 | 1.4301 | -0.6672 | -0.2051 |
| O8 | y | -0.1338 | 0.2927 | 0.8130 | 1.6619 | 1.2680 | -0.7727 |
| O8 | z | -1.5172 | 0.9338 | -1.2448 | 1.0588 | 0.1653 | 1.7909 |
| Sr1 | x | -0.5731 | 0.2968 | -0.6550 | 0.2727 | -0.0541 | 0.0990 |
| Sr1 | y | -0.0185 | 0.8986 | -0.9332 | -0.9346 | -0.3545 | -0.8043 |
| Sr1 | z | 0.1287 | -0.5865 | 1.7624 | -0.4650 | -0.8165 | 0.2430 |
| Sr2 | x | 0.5731 | -0.2968 | 0.6550 | -0.2727 | 0.0541 | -0.0990 |
| Sr2 | y | 0.0185 | -0.8986 | 0.9332 | 0.9346 | 0.3545 | 0.8043 |
| Sr2 | z | -0.1287 | 0.5865 | -1.7624 | 0.4650 | 0.8165 | -0.2430 |
| Th1 | x | -3.8284 | -1.9537 | 1.7614 | -0.5113 | 1.0032 | 0.3684 |
| Th1 | y | -2.1228 | -3.5733 | -0.5726 | 0.0251 | 1.0332 | 1.0853 |
| Th1 | z | -0.1776 | 1.0417 | 1.3578 | -0.3537 | -1.7896 | 0.2265 |
| Th2 | x | 3.8284 | 1.9537 | -1.7614 | 0.5113 | -1.0032 | -0.3684 |
| Th2 | y | 2.1228 | 3.5733 | 0.5726 | -0.0251 | -1.0332 | -1.0853 |
| Th2 | z | 0.1776 | -1.0417 | -1.3578 | 0.3537 | 1.7896 | -0.2265 |

Summing over the atoms with a mode's eigenvector, over the roots of the masses, gives its Raman tensor, in Å²/√amu. A degenerate mode has one for each partner.

| cm⁻¹ | Symmetry | xx | yy | zz | yz | xz | xy |
| --- | --- | --- | --- | --- | --- | --- | --- |
| 109.2 | Ag | 0.002 | 0.023 | -0.280 | -0.053 | 0.012 | -0.045 |
| 111.1 | Ag | -0.106 | -0.191 | -0.177 | -0.016 | 0.158 | -0.043 |
| 130.6 | Ag | 0.084 | 0.087 | -0.009 | 0.040 | -0.059 | -0.009 |
| 142.6 | Ag | 0.175 | 0.180 | -0.132 | 0.055 | -0.080 | -0.046 |
| 157.0 | Ag | 0.049 | 0.119 | -0.110 | 0.096 | 0.033 | -0.038 |
| 181.9 | Ag | -0.067 | 0.120 | -0.025 | -0.100 | -0.097 | -0.033 |
| 229.0 | Ag | 0.503 | 0.189 | -0.096 | -0.081 | -0.153 | -0.537 |
| 263.8 | Ag | -0.282 | 0.480 | 0.094 | 0.110 | 0.005 | 0.189 |
| 275.8 | Ag | 0.075 | -0.317 | -0.182 | -0.095 | 0.140 | -0.082 |
| 299.2 | Ag | 0.040 | -0.067 | 0.228 | -0.473 | -0.196 | -0.113 |
| 312.1 | Ag | -0.206 | 0.017 | -0.119 | 0.133 | -0.017 | -0.101 |
| 332.0 | Ag | 0.584 | -0.018 | 0.211 | 0.768 | -0.255 | -0.386 |
| 343.1 | Ag | -0.140 | -0.136 | -0.034 | -0.022 | 0.245 | -0.699 |
| 345.0 | Ag | 0.283 | 0.398 | -0.514 | -0.179 | 0.194 | 0.171 |
| 363.9 | Ag | -0.078 | -0.508 | -0.507 | -0.186 | -0.277 | -0.088 |
| 398.3 | Ag | 0.503 | -0.458 | 0.148 | 0.152 | -0.099 | 0.377 |
| 401.5 | Ag | -0.376 | 0.205 | -0.693 | 0.327 | -0.350 | 0.070 |
| 426.3 | Ag | -0.321 | -0.775 | 0.113 | -0.054 | -0.210 | -0.160 |
| 441.9 | Ag | 0.625 | 0.039 | 0.046 | -0.413 | -0.714 | -0.144 |
| 462.6 | Ag | 0.213 | -0.983 | -0.254 | -0.270 | -0.340 | -0.160 |
| 495.4 | Ag | -0.184 | -0.635 | 0.224 | 0.248 | -0.076 | -0.433 |
| 531.1 | Ag | 0.996 | 0.090 | 0.463 | -0.026 | -0.235 | -0.111 |
| 551.7 | Ag | -0.551 | -0.414 | -0.168 | -0.133 | 0.001 | 0.281 |
| 588.8 | Ag | 0.255 | 0.237 | 0.130 | -0.038 | 0.237 | 0.103 |

## The lines of a powder

A powder sees only a tensor's mean a and its anisotropy γ, summed in squares over any partners. The activity, here for each primitive cell, is 45a² + 7γ², and the depolarisation ratio is 3γ²/(45a² + 4γ²), which is 0.75 unless the mode keeps the whole symmetry. For the strongest line, at 332 cm⁻¹ (Ag), a² = 0.0671 and γ² = 2.6918 Å⁴/amu, so 45a² + 7γ² = 21.86. A line's area is the activity times (ν₀ − ν)⁴ (n + 1)/ν, where ν₀ is the laser's 18,797 cm⁻¹ and n is the mode's occupation, here 0.256 at 300 K. As the share of the light that is sent straight back, this line's is 27.3 × 10⁻⁹ per cm and steradian.

| cm⁻¹ | Symmetry | a² | γ² | Activity (Å⁴/amu) | Depolarisation | Area (strongest = 100) | Kinetic energy and motion |
| --- | --- | --- | --- | --- | --- | --- | --- |
| 109.2 | Ag | 0.0072 | 0.101 | 1.03 | 0.42 | 29.4 | Sr 77%, Th 20% |
| 111.1 | Ag | 0.0249 | 0.0875 | 1.73 | 0.18 | 47.9 | Th 85% |
| 130.6 | Ag | 0.0029 | 0.0243 | 0.301 | 0.32 | 6.2 | Th 74%, Sr 19% |
| 142.6 | Ag | 0.0055 | 0.131 | 1.16 | 0.51 | 20.7 | Th 51%, Sr 47% |
| 157.0 | Ag | 0.0004 | 0.0761 | 0.550 | 0.71 | 8.3 | Sr 74%, Th 18% |
| 181.9 | Ag | 0.0001 | 0.0902 | 0.635 | 0.74 | 7.5 | Sr 53%, Th 35% |
| 229.0 | Ag | 0.0394 | 1.23 | 10.4 | 0.55 | 83.9 | O 83% |
| 263.8 | Ag | 0.0095 | 0.580 | 4.48 | 0.63 | 29.1 | O 92% |
| 275.8 | Ag | 0.0200 | 0.225 | 2.48 | 0.37 | 15.0 | O 88% |
| 299.2 | Ag | 0.0045 | 0.891 | 6.44 | 0.71 | 34.4 | O 84% |
| 312.1 | Ag | 0.0105 | 0.123 | 1.33 | 0.38 | 6.7 | Li 65%, O 34%; stretches Li–O |
| 332.0 | Ag | 0.0671 | 2.69 | 21.9 | 0.59 | 100.0 | O 84%, Li 15% |
| 343.1 | Ag | 0.0107 | 1.66 | 12.1 | 0.70 | 52.6 | O 63%, Li 36% |
| 345.0 | Ag | 0.0031 | 1.04 | 7.39 | 0.73 | 31.9 | O 86% |
| 363.9 | Ag | 0.133 | 0.540 | 9.75 | 0.20 | 39.0 | O 86% |
| 398.3 | Ag | 0.0042 | 1.23 | 8.83 | 0.72 | 31.0 | O 81%, Li 19% |
| 401.5 | Ag | 0.0829 | 1.33 | 13.0 | 0.44 | 45.2 | O 72%, Li 27% |
| 426.3 | Ag | 0.107 | 0.809 | 10.5 | 0.30 | 33.5 | O 57%, Li 41% |
| 441.9 | Ag | 0.0560 | 2.44 | 19.6 | 0.60 | 59.6 | O 90% |
| 462.6 | Ag | 0.116 | 1.73 | 17.3 | 0.43 | 49.5 | Li 56%, O 42%; stretches Li–O |
| 495.4 | Ag | 0.0394 | 1.32 | 11.0 | 0.56 | 28.6 | Li 50%, O 49% |
| 531.1 | Ag | 0.267 | 0.828 | 17.8 | 0.16 | 42.1 | Li 71%, O 27%; stretches Li–O |
| 551.7 | Ag | 0.142 | 0.403 | 9.23 | 0.15 | 20.8 | Li 63%, O 36%; stretches Li–O |
| 588.8 | Ag | 0.0430 | 0.218 | 3.46 | 0.23 | 7.1 | Li 74%, O 24%; stretches Li–O |

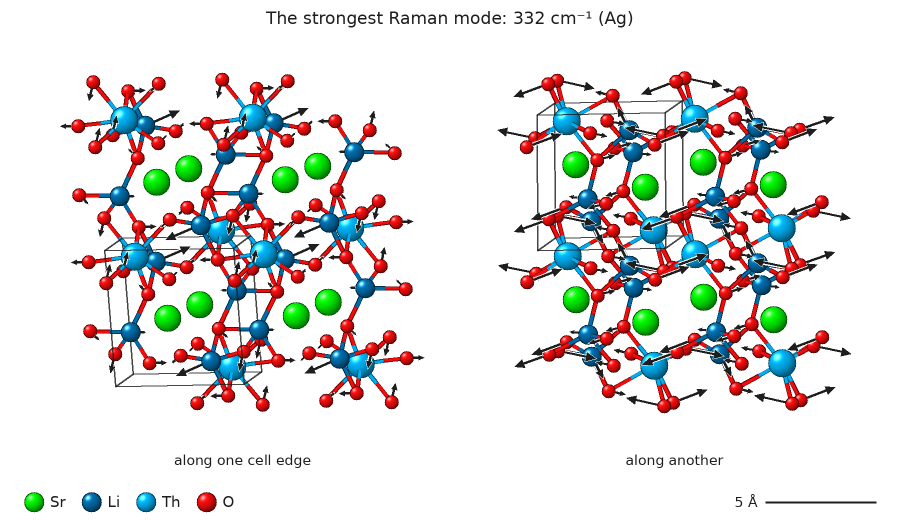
The strongest Raman mode of polymorph F1 of SrLi2ThO4, at 332 cm⁻¹ (Ag). Its kinetic energy and motion: O 84%, Li 15%. The arrows give the atoms' displacements, much enlarged and seen along two edges of the cell. Those under 15% of the largest are left out.

With each line a Lorentzian of 6 cm⁻¹, an assumed width, the spectrum's peaks are as follows, in % of the tallest.

| cm⁻¹ | Height |
| --- | --- |
| 110 | 67.0 |
| 130 | 8.9 |
| 143 | 21.0 |
| 157 | 9.4 |
| 182 | 7.9 |
| 229 | 79.5 |
| 264 | 29.4 |
| 276 | 17.2 |
| 299 | 34.6 |
| 312 | 11.4 |
| 332 | 100.0 |
| 344 | 79.8 |
| 364 | 40.1 |
| 401 | 59.2 |
| 426 | 35.2 |
| 442 | 58.8 |
| 462 | 48.5 |
| 496 | 28.0 |
| 531 | 40.4 |
| 552 | 20.6 |
| 589 | 7.1 |

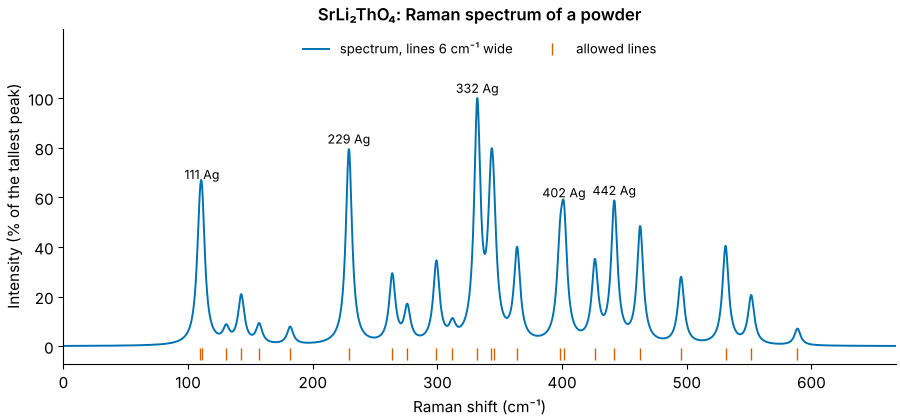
The Stokes Raman spectrum of a powder of polymorph F1 of SrLi2ThO4, for a laser at 532 nm and 300 K, with resonance left out, with an assumed width of 6 cm⁻¹. The ticks mark every real line that symmetry allows.

## Error bars

The program's bound of 0.117 Å² is 3% of the largest slope, 3.83 Å². An area goes as a slope's square, so the strongest lines' areas are within about 7%, and weak lines' less well.

The error bars are numerical, and rounded up. They leave out the functional's own error, which is usually the larger, and all effects of temperature.

```
Our DFT code, r²SCAN, the Raman tensors by third-order perturbation theory: 16 atoms (P-1 at rest), 3×3×3 k-points, 500 eV, 45 s on one NVIDIA GB200 GPU
```

## Limits

The polarisability is the static one. Widths are assumed, and overtones and longitudinal lines are left out.
